# Valence photoemission: Li20Zr2Ti, polymorph F1

Li20Zr2Ti is treated as an alloy, with no charges.

An X-ray ejects a valence electron from close to a nucleus, where its orbital is much as in the free atom. So the spectrum is the density of filled states, with each element's s, p, d and f parts weighted by that atomic shell's cross-section: I(E) = Σ (σ/s) × D(E), with s the share that is explained below. The weights fall at different rates as the photons harden, so two photon energies tell the orbitals apart.

The states are from r²SCAN, at a cutoff of 500 eV, on the structure that r²SCAN+rVV10 relaxed, and are repeated in LAK, a meta-GGA of another design, for an error bar. Their energies are Kohn–Sham levels, which put localised bands at too small a binding energy. Spin–orbit splitting, satellites, lifetimes and the angle of emission are left out. Spectra are broadened to 0.6 eV at half height.

A cross-section is for a whole electron, while D(E) counts only the part of each state that lies inside the atoms' spheres. So each cross-section is divided by the share of the free atom's orbital that lies inside the same sphere. That is rough where the share is small, as for a cation's empty outer shells.

Nothing bound by more than 34 eV is shown. That limit cuts through these bands, whose peaks may be missing or too low: Ti p in F1-1, Ti p in Ti.

Ordering of polymorph F1: F1-1, P1, 23 atoms, standing for orderings with 100% of the polymorph's weight at 300 K. Taken as metals: Li20Zr2Ti, Li, Zr, Ti. Within 0.1 Å F1-1 has the symmetry Fmm2, so small splittings between sites which that makes alike may be left over from the relaxation.

For reference, Li, Zr and Ti are relaxed in the same way and put through the same calculation. They made up the lowest mixture of competing phases at 0 K in the learned potential of the structure search. DFT may favour another mixture, so a sample that split could hold other phases, with other spectra.

The cross-sections are calculated for free atoms in their ground configurations, in the Hartree–Fock–Slater model, without relativity. For each electron of a shell l they are σ = (4π²αω/3)[l R(l − 1)² + (l + 1) R(l + 1)²]/(2l + 1), with R the radial dipole integral to the continuum. Each orbital is given the cross-section of the element's outermost shell of that kind. Where the filled s or p shell beneath is in the valence too, states within 6 eV of that deep band's peak are given the deep shell's cross-section instead. A d or f part with no such shell in the valence is mostly the neighbours' tails, and gets no weight.

| Shell | Level in the free atom (eV) | Barns per electron at 1.5 keV | Barns per electron at 6 keV | Radius set for the sphere (Å) | Share inside it |
| --- | --- | --- | --- | --- | --- |
| Li 2s | -5.5 | 10.7 | 0.123 | 1.28 | 0.203 |
| Li 2p | -3.5 | 0.0302 | 0.0000921 | 1.28 | 0.132 |
| Ti 4s | -6.2 | 237 | 10.4 | 1.45 | 0.315 |
| Ti 4p | -3.4 | 58.3 | 0.831 | 1.45 | 0.104 |
| Ti 3d | -8.6 | 90.9 | 0.285 | 1.45 | 0.938 |
| Zr 5s | -5.9 | 234 | 14.9 | 1.45 | 0.235 |
| Zr 5p | -3.2 | 102 | 3.34 | 1.45 | 0.0668 |
| Zr 4p | -37.1 | 2290 | 75.9 | 1.45 | 0.988 |
| Zr 4d | -7.0 | 586 | 4.87 | 1.45 | 0.821 |

## Li20Zr2Ti, polymorph F1, ordering F1-1

In r²SCAN, on a 12×12×1 mesh, the Fermi level is at 1.2572 eV. The settings and the last cycles are below, and then, as a sample of VASP's projections, those of the highest filled band at the first k-point. The atoms are 20 Li, 1 Ti, 2 Zr, in that order.

```
ENCUT = 500
ISMEAR = 0
SIGMA = 0.1
METAGGA = R2SCAN
LORBIT = 1
RWIGS = 1.28 1.45 1.45

       N       E                     dE             d eps       ncg     rms          rms(c)
DAV:  35    -0.146718507467E+03   -0.69719E-04   -0.85688E-06  6932   0.195E-02    0.867E-03
DAV:  36    -0.146718491799E+03    0.15668E-04   -0.40811E-06  6840   0.202E-02
   1 F= -.14671849E+03 E0= -.14668459E+03  d E =-.678037E-01

band    53 # energy    1.15946768 # occ.  1.83291483
ion      s     py     pz     px    dxy    dyz    dz2    dxz  x2-y2  fy3x2   fxyz   fyz2    fz3   fxz2   fzx2    fx3    tot
    1  0.002  0.000  0.009  0.000  0.000  0.000  0.000  0.000  0.000  0.000  0.000  0.000  0.000  0.000  0.000  0.000  0.012
    2  0.008  0.000  0.002  0.000  0.000  0.000  0.001  0.000  0.000  0.000  0.000  0.000  0.000  0.000  0.000  0.000  0.012
    3  0.001  0.000  0.016  0.000  0.000  0.000  0.000  0.000  0.000  0.000  0.000  0.000  0.000  0.000  0.000  0.000  0.017
    4  0.001  0.000  0.017  0.000  0.000  0.000  0.000  0.000  0.000  0.000  0.000  0.000  0.000  0.000  0.000  0.000  0.018
    5  0.009  0.000  0.000  0.000  0.000  0.000  0.001  0.000  0.000  0.000  0.000  0.000  0.000  0.000  0.000  0.000  0.010
    6  0.002  0.000  0.009  0.000  0.000  0.000  0.000  0.000  0.000  0.000  0.000  0.000  0.000  0.000  0.000  0.000  0.012
    7  0.002  0.000  0.015  0.000  0.000  0.000  0.000  0.000  0.000  0.000  0.000  0.000  0.000  0.000  0.000  0.000  0.017
    8  0.008  0.000  0.004  0.000  0.000  0.000  0.001  0.000  0.000  0.000  0.000  0.000  0.000  0.000  0.000  0.000  0.012
    9  0.003  0.000  0.013  0.000  0.000  0.000  0.000  0.000  0.000  0.000  0.000  0.000  0.000  0.000  0.000  0.000  0.016
   10  0.001  0.000  0.017  0.000  0.000  0.000  0.000  0.000  0.000  0.000  0.000  0.000  0.000  0.000  0.000  0.000  0.018
   11  0.002  0.000  0.015  0.000  0.000  0.000  0.000  0.000  0.000  0.000  0.000  0.000  0.000  0.000  0.000  0.000  0.017
   12  0.008  0.000  0.003  0.000  0.000  0.000  0.001  0.000  0.000  0.000  0.000  0.000  0.000  0.000  0.000  0.000  0.012
   13  0.007  0.000  0.004  0.000  0.000  0.000  0.000  0.000  0.000  0.000  0.000  0.000  0.000  0.000  0.000  0.000  0.012
   14  0.009  0.000  0.001  0.000  0.000  0.000  0.001  0.000  0.000  0.000  0.000  0.000  0.000  0.000  0.000  0.000  0.011
   15  0.009  0.000  0.001  0.000  0.000  0.000  0.001  0.000  0.000  0.000  0.000  0.000  0.000  0.000  0.000  0.000  0.011
   16  0.002  0.000  0.014  0.000  0.000  0.000  0.000  0.000  0.000  0.000  0.000  0.000  0.000  0.000  0.000  0.000  0.016
   17  0.000  0.000  0.017  0.000  0.000  0.000  0.000  0.000  0.000  0.000  0.000  0.000  0.000  0.000  0.000  0.000  0.017
   18  0.006  0.000  0.007  0.000  0.000  0.000  0.000  0.000  0.000  0.000  0.000  0.000  0.000  0.000  0.000  0.000  0.013
   19  0.009  0.000  0.000  0.000  0.000  0.000  0.001  0.000  0.000  0.000  0.000  0.000  0.000  0.000  0.000  0.000  0.010
   20  0.006  0.000  0.006  0.000  0.000  0.000  0.000  0.000  0.000  0.000  0.000  0.000  0.000  0.000  0.000  0.000  0.013
   21  0.000  0.000  0.003  0.000  0.000  0.000  0.000  0.000  0.000  0.000  0.000  0.000  0.000  0.000  0.000  0.000  0.003
   22  0.000  0.000  0.004  0.000  0.000  0.000  0.030  0.000  0.000  0.000  0.000  0.000  0.000  0.000  0.000  0.000  0.034
   23  0.000  0.000  0.004  0.000  0.000  0.000  0.031  0.000  0.000  0.000  0.000  0.000  0.000  0.000  0.000  0.000  0.035
tot    0.097  0.000  0.181  0.000  0.000  0.000  0.067  0.000  0.000  0.000  0.000  0.000  0.001  0.000  0.000  0.000  0.346
```

In LAK, on a 12×12×1 mesh, the Fermi level is at 1.2699 eV. The settings and the last cycles are below, and then, as a sample of VASP's projections, those of the highest filled band at the first k-point. The atoms are 20 Li, 1 Ti, 2 Zr, in that order.

```
ENCUT = 500
ISMEAR = 0
SIGMA = 0.1
METAGGA = LAK
LORBIT = 1
RWIGS = 1.28 1.45 1.45

       N       E                     dE             d eps       ncg     rms          rms(c)
DAV:  40    -0.575914629568E+02   -0.16349E-03   -0.13129E-05  8062   0.249E-02    0.492E-02
DAV:  41    -0.575914782582E+02   -0.15301E-04   -0.37822E-06  7030   0.247E-02
   1 F= -.57591478E+02 E0= -.57559265E+02  d E =-.644275E-01

band    53 # energy    1.18214196 # occ.  1.78518920
ion      s     py     pz     px    dxy    dyz    dz2    dxz  x2-y2  fy3x2   fxyz   fyz2    fz3   fxz2   fzx2    fx3    tot
    1  0.002  0.000  0.009  0.000  0.000  0.000  0.000  0.000  0.000  0.000  0.000  0.000  0.000  0.000  0.000  0.000  0.011
    2  0.009  0.000  0.003  0.000  0.000  0.000  0.001  0.000  0.000  0.000  0.000  0.000  0.000  0.000  0.000  0.000  0.012
    3  0.001  0.000  0.016  0.000  0.000  0.000  0.000  0.000  0.000  0.000  0.000  0.000  0.000  0.000  0.000  0.000  0.017
    4  0.001  0.000  0.017  0.000  0.000  0.000  0.000  0.000  0.000  0.000  0.000  0.000  0.000  0.000  0.000  0.000  0.018
    5  0.009  0.000  0.000  0.000  0.000  0.000  0.001  0.000  0.000  0.000  0.000  0.000  0.000  0.000  0.000  0.000  0.010
    6  0.002  0.000  0.010  0.000  0.000  0.000  0.000  0.000  0.000  0.000  0.000  0.000  0.000  0.000  0.000  0.000  0.012
    7  0.002  0.000  0.015  0.000  0.000  0.000  0.000  0.000  0.000  0.000  0.000  0.000  0.000  0.000  0.000  0.000  0.017
    8  0.008  0.000  0.004  0.000  0.000  0.000  0.001  0.000  0.000  0.000  0.000  0.000  0.000  0.000  0.000  0.000  0.013
    9  0.002  0.000  0.013  0.000  0.000  0.000  0.000  0.000  0.000  0.000  0.000  0.000  0.000  0.000  0.000  0.000  0.016
   10  0.001  0.000  0.017  0.000  0.000  0.000  0.000  0.000  0.000  0.000  0.000  0.000  0.000  0.000  0.000  0.000  0.018
   11  0.002  0.000  0.015  0.000  0.000  0.000  0.000  0.000  0.000  0.000  0.000  0.000  0.000  0.000  0.000  0.000  0.017
   12  0.009  0.000  0.003  0.000  0.000  0.000  0.001  0.000  0.000  0.000  0.000  0.000  0.000  0.000  0.000  0.000  0.012
   13  0.008  0.000  0.004  0.000  0.000  0.000  0.001  0.000  0.000  0.000  0.000  0.000  0.000  0.000  0.000  0.000  0.012
   14  0.009  0.000  0.001  0.000  0.000  0.000  0.001  0.000  0.000  0.000  0.000  0.000  0.000  0.000  0.000  0.000  0.011
   15  0.009  0.000  0.002  0.000  0.000  0.000  0.001  0.000  0.000  0.000  0.000  0.000  0.000  0.000  0.000  0.000  0.011
   16  0.002  0.000  0.014  0.000  0.000  0.000  0.000  0.000  0.000  0.000  0.000  0.000  0.000  0.000  0.000  0.000  0.017
   17  0.000  0.000  0.017  0.000  0.000  0.000  0.000  0.000  0.000  0.000  0.000  0.000  0.000  0.000  0.000  0.000  0.017
   18  0.006  0.000  0.006  0.000  0.000  0.000  0.000  0.000  0.000  0.000  0.000  0.000  0.000  0.000  0.000  0.000  0.012
   19  0.009  0.000  0.000  0.000  0.000  0.000  0.001  0.000  0.000  0.000  0.000  0.000  0.000  0.000  0.000  0.000  0.010
   20  0.007  0.000  0.006  0.000  0.000  0.000  0.000  0.000  0.000  0.000  0.000  0.000  0.000  0.000  0.000  0.000  0.013
   21  0.000  0.000  0.003  0.000  0.000  0.000  0.000  0.000  0.000  0.000  0.000  0.000  0.000  0.000  0.000  0.000  0.004
   22  0.000  0.000  0.004  0.000  0.000  0.000  0.027  0.000  0.000  0.000  0.000  0.000  0.000  0.000  0.000  0.000  0.031
   23  0.000  0.000  0.004  0.000  0.000  0.000  0.029  0.000  0.000  0.000  0.000  0.000  0.000  0.000  0.000  0.000  0.033
tot    0.097  0.000  0.182  0.000  0.000  0.000  0.063  0.000  0.000  0.000  0.000  0.000  0.001  0.000  0.000  0.000  0.344
```

The filled states of r²SCAN, per eV and atom, summed from VASP's projections with a Gaussian of standard deviation 0.15 eV, and the two spectra in barns per eV and atom, are below. Rows with next to no filled states are left out.

| Binding energy (eV) | Li s | Li p | Ti s | Ti p | Ti d | Zr s | Zr p | Zr d | At 1.5 keV | At 6 keV |
| --- | --- | --- | --- | --- | --- | --- | --- | --- | --- | --- |
| -0.4 | 0.000 | 0.001 | 0.000 | 0.000 | 0.000 | 0.000 | 0.000 | 0.000 | 4.18 | 0.0562 |
| -0.2 | 0.004 | 0.011 | 0.000 | 0.001 | 0.002 | 0.000 | 0.001 | 0.007 | 14.5 | 0.195 |
| 0.0 | 0.017 | 0.047 | 0.000 | 0.003 | 0.011 | 0.001 | 0.003 | 0.032 | 32.5 | 0.431 |
| 0.2 | 0.029 | 0.072 | 0.000 | 0.006 | 0.024 | 0.001 | 0.006 | 0.056 | 51.3 | 0.668 |
| 0.4 | 0.035 | 0.068 | 0.001 | 0.008 | 0.031 | 0.001 | 0.006 | 0.068 | 63.6 | 0.818 |
| 0.6 | 0.037 | 0.059 | 0.001 | 0.008 | 0.033 | 0.001 | 0.006 | 0.071 | 69.2 | 0.89 |
| 0.8 | 0.035 | 0.048 | 0.001 | 0.008 | 0.039 | 0.002 | 0.006 | 0.069 | 71.7 | 0.939 |
| 1.0 | 0.037 | 0.043 | 0.001 | 0.007 | 0.055 | 0.002 | 0.006 | 0.074 | 72.6 | 0.975 |
| 1.2 | 0.041 | 0.043 | 0.001 | 0.006 | 0.057 | 0.003 | 0.005 | 0.070 | 69.6 | 0.969 |
| 1.4 | 0.044 | 0.040 | 0.001 | 0.005 | 0.045 | 0.004 | 0.004 | 0.058 | 63.1 | 0.957 |
| 1.6 | 0.041 | 0.034 | 0.001 | 0.005 | 0.038 | 0.007 | 0.004 | 0.049 | 56 | 0.972 |
| 1.8 | 0.037 | 0.027 | 0.001 | 0.004 | 0.030 | 0.008 | 0.003 | 0.039 | 49.3 | 0.983 |
| 2.0 | 0.042 | 0.026 | 0.002 | 0.004 | 0.019 | 0.008 | 0.002 | 0.031 | 44.4 | 0.995 |
| 2.2 | 0.044 | 0.023 | 0.005 | 0.003 | 0.015 | 0.008 | 0.003 | 0.028 | 41.9 | 1.02 |
| 2.4 | 0.041 | 0.018 | 0.008 | 0.002 | 0.013 | 0.006 | 0.004 | 0.026 | 39.7 | 1.02 |
| 2.6 | 0.038 | 0.014 | 0.009 | 0.002 | 0.011 | 0.006 | 0.004 | 0.021 | 35.6 | 0.963 |
| 2.8 | 0.039 | 0.012 | 0.008 | 0.002 | 0.007 | 0.005 | 0.003 | 0.015 | 29 | 0.846 |
| 3.0 | 0.036 | 0.008 | 0.006 | 0.002 | 0.003 | 0.005 | 0.002 | 0.006 | 21.9 | 0.711 |
| 3.2 | 0.031 | 0.006 | 0.004 | 0.002 | 0.001 | 0.005 | 0.002 | 0.003 | 16.8 | 0.615 |
| 3.4 | 0.027 | 0.004 | 0.004 | 0.001 | 0.001 | 0.005 | 0.001 | 0.002 | 13.7 | 0.547 |
| 3.6 | 0.020 | 0.002 | 0.003 | 0.001 | 0.001 | 0.005 | 0.001 | 0.001 | 11.4 | 0.485 |
| 3.8 | 0.011 | 0.001 | 0.003 | 0.001 | 0.000 | 0.004 | 0.001 | 0.001 | 9.65 | 0.435 |
| 4.0 | 0.003 | 0.000 | 0.003 | 0.001 | 0.000 | 0.004 | 0.001 | 0.001 | 8.59 | 0.406 |
| 4.2 | 0.001 | 0.000 | 0.004 | 0.001 | 0.000 | 0.004 | 0.001 | 0.001 | 7.42 | 0.359 |
| 4.4 | 0.000 | 0.000 | 0.002 | 0.000 | 0.000 | 0.002 | 0.000 | 0.000 | 5.81 | 0.285 |
| 4.6 | 0.000 | 0.000 | 0.002 | 0.000 | 0.000 | 0.002 | 0.000 | 0.000 | 5 | 0.251 |
| 4.8 | 0.000 | 0.000 | 0.003 | 0.000 | 0.000 | 0.003 | 0.000 | 0.000 | 4.86 | 0.248 |
| 5.0 | 0.000 | 0.000 | 0.002 | 0.000 | 0.000 | 0.002 | 0.000 | 0.000 | 4.38 | 0.227 |
| 5.2 | 0.000 | 0.000 | 0.002 | 0.000 | 0.000 | 0.002 | 0.000 | 0.000 | 3.54 | 0.186 |
| 5.4 | 0.000 | 0.000 | 0.001 | 0.000 | 0.000 | 0.001 | 0.000 | 0.000 | 2.31 | 0.123 |
| 5.6 | 0.000 | 0.000 | 0.000 | 0.000 | 0.000 | 0.000 | 0.000 | 0.000 | 1.03 | 0.0552 |
| 26.8 | 0.000 | 0.000 | 0.000 | 0.000 | 0.000 | 0.000 | 0.008 | 0.000 | 123 | 4.08 |
| 27.0 | 0.000 | 0.000 | 0.000 | 0.000 | 0.000 | 0.000 | 0.106 | 0.000 | 394 | 13 |
| 27.2 | 0.000 | 0.000 | 0.000 | 0.000 | 0.000 | 0.000 | 0.355 | 0.000 | 834 | 27.6 |
| 27.4 | 0.000 | 0.000 | 0.000 | 0.001 | 0.000 | 0.000 | 0.627 | 0.000 | 1240 | 41 |
| 27.6 | 0.000 | 0.000 | 0.000 | 0.001 | 0.000 | 0.000 | 0.707 | 0.000 | 1320 | 43.5 |
| 27.8 | 0.000 | 0.000 | 0.000 | 0.001 | 0.000 | 0.000 | 0.449 | 0.000 | 998 | 33 |
| 28.0 | 0.000 | 0.000 | 0.000 | 0.000 | 0.000 | 0.000 | 0.186 | 0.000 | 538 | 17.8 |
| 28.2 | 0.000 | 0.000 | 0.000 | 0.000 | 0.000 | 0.000 | 0.025 | 0.000 | 198 | 6.54 |
| 28.4 | 0.000 | 0.000 | 0.000 | 0.000 | 0.000 | 0.000 | 0.001 | 0.000 | 46.1 | 1.52 |
| 33.8 | 0.000 | 0.000 | 0.000 | 0.028 | 0.000 | 0.000 | 0.000 | 0.000 | 46.2 | 0.661 |
| 34.0 | 0.000 | 0.000 | 0.000 | 0.284 | 0.000 | 0.000 | 0.000 | 0.000 | 79.9 | 1.14 |

The peaks at 1.5 keV are below. A peak's place in LAK is the energy that has the same share of the electrons above it.

| Phase | Binding energy (eV) | In LAK (eV) | Height (b/eV per atom) | Made of |
| --- | --- | --- | --- | --- |
| F1-1 | 1.0 ± <0.1 | 1.0 | 72.6 | Zr d 69%, Zr p 12% |
| F1-1 | 27.5 ± 0.3 | 27.8 | 1330 | Zr p 100% |

## Li, a competing phase

In r²SCAN, on a 14×14×5 mesh, the Fermi level is at 0.1328 eV. The settings and the last cycles are below, and then, as a sample of VASP's projections, those of the highest filled band at the first k-point. The atoms are 3 Li, in that order.

```
ENCUT = 500
ISMEAR = 0
SIGMA = 0.1
METAGGA = R2SCAN
LORBIT = 1
RWIGS = 1.28

       N       E                     dE             d eps       ncg     rms          rms(c)
DAV:   8    -0.124403537576E+02    0.46169E-05   -0.72383E-09  3624   0.107E-03    0.487E-04
DAV:   9    -0.124403538745E+02   -0.11692E-06   -0.14787E-09  3496   0.728E-04
   1 F= -.12440354E+02 E0= -.12436987E+02  d E =-.673332E-02

band     6 # energy   -1.61478985 # occ.  2.00000000
ion      s     py     pz     px    dxy    dyz    dz2    dxz  x2-y2    tot
    1  0.027  0.000  0.066  0.000  0.000  0.000  0.000  0.000  0.000  0.093
    2  0.027  0.000  0.066  0.000  0.000  0.000  0.000  0.000  0.000  0.093
    3  0.107  0.000  0.000  0.000  0.000  0.000  0.001  0.000  0.000  0.108
tot    0.161  0.000  0.132  0.000  0.000  0.000  0.002  0.000  0.000  0.294
```

In LAK, on a 14×14×5 mesh, the Fermi level is at 0.1071 eV. The settings and the last cycles are below, and then, as a sample of VASP's projections, those of the highest filled band at the first k-point. The atoms are 3 Li, in that order.

```
ENCUT = 500
ISMEAR = 0
SIGMA = 0.1
METAGGA = LAK
LORBIT = 1
RWIGS = 1.28

       N       E                     dE             d eps       ncg     rms          rms(c)
DAV:   9    -0.123636276429E+02    0.58505E-04   -0.35108E-07  3512   0.932E-03    0.654E-04
DAV:  10    -0.123636287755E+02   -0.11326E-05   -0.11548E-08  3496   0.104E-03
   1 F= -.12363629E+02 E0= -.12360422E+02  d E =-.641365E-02

band     6 # energy   -1.71330750 # occ.  2.00000000
ion      s     py     pz     px    dxy    dyz    dz2    dxz  x2-y2    tot
    1  0.078  0.000  0.022  0.000  0.000  0.000  0.001  0.000  0.000  0.102
    2  0.078  0.000  0.022  0.000  0.000  0.000  0.001  0.000  0.000  0.102
    3  0.000  0.000  0.088  0.000  0.000  0.000  0.000  0.000  0.000  0.088
tot    0.157  0.000  0.133  0.000  0.000  0.000  0.002  0.000  0.000  0.292
```

The filled states of r²SCAN, per eV and atom, summed from VASP's projections with a Gaussian of standard deviation 0.15 eV, and the two spectra in barns per eV and atom, are below. Rows with next to no filled states are left out.

| Binding energy (eV) | Li s | Li p | At 1.5 keV | At 6 keV |
| --- | --- | --- | --- | --- |
| -0.4 | 0.000 | 0.001 | 0.128 | 0.00146 |
| -0.2 | 0.004 | 0.012 | 0.454 | 0.00515 |
| 0.0 | 0.019 | 0.052 | 1.02 | 0.0116 |
| 0.2 | 0.034 | 0.080 | 1.6 | 0.0182 |
| 0.4 | 0.038 | 0.072 | 1.99 | 0.0226 |
| 0.6 | 0.044 | 0.071 | 2.18 | 0.0248 |
| 0.8 | 0.041 | 0.058 | 2.23 | 0.0254 |
| 1.0 | 0.041 | 0.050 | 2.29 | 0.0261 |
| 1.2 | 0.047 | 0.049 | 2.42 | 0.0276 |
| 1.4 | 0.050 | 0.045 | 2.48 | 0.0283 |
| 1.6 | 0.043 | 0.035 | 2.45 | 0.0279 |
| 1.8 | 0.046 | 0.031 | 2.46 | 0.0281 |
| 2.0 | 0.050 | 0.030 | 2.51 | 0.0286 |
| 2.2 | 0.046 | 0.023 | 2.46 | 0.0281 |
| 2.4 | 0.044 | 0.019 | 2.4 | 0.0275 |
| 2.6 | 0.047 | 0.017 | 2.35 | 0.0269 |
| 2.8 | 0.042 | 0.012 | 2.25 | 0.0257 |
| 3.0 | 0.040 | 0.009 | 2.1 | 0.024 |
| 3.2 | 0.037 | 0.006 | 1.9 | 0.0217 |
| 3.4 | 0.031 | 0.004 | 1.6 | 0.0183 |
| 3.6 | 0.024 | 0.002 | 1.18 | 0.0135 |
| 3.8 | 0.012 | 0.001 | 0.693 | 0.00793 |
| 4.0 | 0.002 | 0.000 | 0.289 | 0.00331 |

The peaks at 1.5 keV are below. A peak's place in LAK is the energy that has the same share of the electrons above it.

| Phase | Binding energy (eV) | In LAK (eV) | Height (b/eV per atom) | Made of |
| --- | --- | --- | --- | --- |
| Li | 2.0 ± 0.1 | 2.1 | 2.51 | Li s 100% |

## Zr, a competing phase

In r²SCAN, on a 13×13×7 mesh, the Fermi level is at 8.9376 eV. The settings and the last cycles are below, and then, as a sample of VASP's projections, those of the highest filled band at the first k-point. The atoms are 2 Zr, in that order.

```
ENCUT = 500
ISMEAR = 0
SIGMA = 0.1
METAGGA = R2SCAN
LORBIT = 1
RWIGS = 1.45

       N       E                     dE             d eps       ncg     rms          rms(c)
DAV:   8    -0.490590096098E+02   -0.71763E-05   -0.78668E-08  2056   0.345E-03    0.316E-04
DAV:   9    -0.490590097222E+02   -0.11245E-06   -0.27282E-08  1964   0.221E-03
   1 F= -.49059010E+02 E0= -.49053971E+02  d E =-.100780E-01

band    10 # energy    5.72407364 # occ.  2.00000000
ion      s     py     pz     px    dxy    dyz    dz2    dxz  x2-y2  fy3x2   fxyz   fyz2    fz3   fxz2   fzx2    fx3    tot
    1  0.054  0.000  0.000  0.000  0.000  0.000  0.203  0.000  0.000  0.001  0.000  0.000  0.000  0.000  0.000  0.000  0.258
    2  0.054  0.000  0.000  0.000  0.000  0.000  0.203  0.000  0.000  0.001  0.000  0.000  0.000  0.000  0.000  0.000  0.258
tot    0.108  0.000  0.000  0.000  0.000  0.000  0.406  0.000  0.000  0.001  0.000  0.000  0.000  0.000  0.000  0.000  0.516
```

In LAK, on a 13×13×7 mesh, the Fermi level is at 9.1864 eV. The settings and the last cycles are below, and then, as a sample of VASP's projections, those of the highest filled band at the first k-point. The atoms are 2 Zr, in that order.

```
ENCUT = 500
ISMEAR = 0
SIGMA = 0.1
METAGGA = LAK
LORBIT = 1
RWIGS = 1.45

       N       E                     dE             d eps       ncg     rms          rms(c)
DAV:   8     0.278601492907E+02   -0.22813E-05   -0.15457E-06  2180   0.117E-02    0.883E-04
DAV:   9     0.278601489812E+02   -0.30947E-06   -0.46581E-07  2056   0.869E-03
   1 F= 0.27860149E+02 E0= 0.27864352E+02  d E =-.840642E-02

band    10 # energy    5.96711684 # occ.  2.00000000
ion      s     py     pz     px    dxy    dyz    dz2    dxz  x2-y2  fy3x2   fxyz   fyz2    fz3   fxz2   fzx2    fx3    tot
    1  0.051  0.000  0.000  0.000  0.000  0.000  0.205  0.000  0.000  0.001  0.000  0.000  0.000  0.000  0.000  0.000  0.256
    2  0.051  0.000  0.000  0.000  0.000  0.000  0.205  0.000  0.000  0.001  0.000  0.000  0.000  0.000  0.000  0.000  0.256
tot    0.101  0.000  0.000  0.000  0.000  0.000  0.410  0.000  0.000  0.002  0.000  0.000  0.000  0.000  0.000  0.000  0.513
```

The filled states of r²SCAN, per eV and atom, summed from VASP's projections with a Gaussian of standard deviation 0.15 eV, and the two spectra in barns per eV and atom, are below. Rows with next to no filled states are left out.

| Binding energy (eV) | Zr s | Zr p | Zr d | Zr f | At 1.5 keV | At 6 keV |
| --- | --- | --- | --- | --- | --- | --- |
| -0.4 | 0.000 | 0.001 | 0.005 | 0.000 | 23.3 | 0.334 |
| -0.2 | 0.001 | 0.007 | 0.052 | 0.001 | 70.6 | 1.01 |
| 0.0 | 0.002 | 0.022 | 0.159 | 0.003 | 147 | 2.1 |
| 0.2 | 0.003 | 0.031 | 0.241 | 0.004 | 246 | 3.51 |
| 0.4 | 0.005 | 0.045 | 0.378 | 0.007 | 382 | 5.5 |
| 0.6 | 0.011 | 0.081 | 0.625 | 0.010 | 539 | 7.88 |
| 0.8 | 0.016 | 0.105 | 0.761 | 0.011 | 644 | 9.48 |
| 1.0 | 0.017 | 0.092 | 0.747 | 0.010 | 647 | 9.49 |
| 1.2 | 0.014 | 0.072 | 0.634 | 0.007 | 582 | 8.5 |
| 1.4 | 0.015 | 0.059 | 0.529 | 0.005 | 512 | 7.61 |
| 1.6 | 0.022 | 0.056 | 0.494 | 0.004 | 474 | 7.4 |
| 1.8 | 0.032 | 0.054 | 0.475 | 0.004 | 471 | 7.78 |
| 2.0 | 0.044 | 0.050 | 0.511 | 0.004 | 491 | 8.5 |
| 2.2 | 0.061 | 0.047 | 0.578 | 0.004 | 504 | 9.29 |
| 2.4 | 0.075 | 0.042 | 0.490 | 0.003 | 484 | 9.87 |
| 2.6 | 0.095 | 0.041 | 0.392 | 0.002 | 441 | 10.2 |
| 2.8 | 0.107 | 0.038 | 0.336 | 0.002 | 391 | 10.1 |
| 3.0 | 0.100 | 0.029 | 0.256 | 0.001 | 332 | 9.57 |
| 3.2 | 0.108 | 0.030 | 0.185 | 0.001 | 263 | 8.51 |
| 3.4 | 0.079 | 0.024 | 0.075 | 0.000 | 185 | 6.84 |
| 3.6 | 0.055 | 0.016 | 0.026 | 0.000 | 123 | 5.21 |
| 3.8 | 0.052 | 0.014 | 0.017 | 0.000 | 91.4 | 4.29 |
| 4.0 | 0.050 | 0.012 | 0.010 | 0.000 | 76.9 | 3.84 |
| 4.2 | 0.048 | 0.011 | 0.007 | 0.000 | 65.5 | 3.41 |
| 4.4 | 0.035 | 0.007 | 0.004 | 0.000 | 54.2 | 2.91 |
| 4.6 | 0.034 | 0.006 | 0.002 | 0.000 | 46.9 | 2.59 |
| 4.8 | 0.038 | 0.006 | 0.002 | 0.000 | 41.5 | 2.34 |
| 5.0 | 0.025 | 0.003 | 0.001 | 0.000 | 34.8 | 2.01 |
| 5.2 | 0.026 | 0.002 | 0.000 | 0.000 | 29 | 1.71 |
| 5.4 | 0.022 | 0.002 | 0.000 | 0.000 | 23.8 | 1.43 |
| 5.6 | 0.016 | 0.001 | 0.000 | 0.000 | 17.8 | 1.08 |
| 5.8 | 0.012 | 0.000 | 0.000 | 0.000 | 11.6 | 0.715 |
| 6.0 | 0.004 | 0.000 | 0.000 | 0.000 | 5.98 | 0.372 |
| 6.2 | 0.001 | 0.000 | 0.000 | 0.000 | 2.14 | 0.134 |
| 27.0 | 0.000 | 0.016 | 0.000 | 0.000 | 896 | 29.6 |
| 27.2 | 0.000 | 0.498 | 0.000 | 0.000 | 3630 | 120 |
| 27.4 | 0.000 | 3.684 | 0.000 | 0.000 | 8720 | 288 |
| 27.6 | 0.000 | 7.524 | 0.001 | 0.000 | 13000 | 431 |
| 27.8 | 0.001 | 6.180 | 0.002 | 0.000 | 13300 | 441 |
| 28.0 | 0.001 | 4.399 | 0.001 | 0.000 | 11000 | 363 |
| 28.2 | 0.001 | 3.976 | 0.001 | 0.000 | 8040 | 266 |
| 28.4 | 0.000 | 1.824 | 0.000 | 0.000 | 4690 | 155 |
| 28.6 | 0.000 | 0.237 | 0.000 | 0.000 | 1840 | 61 |
| 28.8 | 0.000 | 0.008 | 0.000 | 0.000 | 442 | 14.6 |

The peaks at 1.5 keV are below. A peak's place in LAK is the energy that has the same share of the electrons above it.

| Phase | Binding energy (eV) | In LAK (eV) | Height (b/eV per atom) | Made of |
| --- | --- | --- | --- | --- |
| Zr | 0.9 ± 0.1 | 1.0 | 658 | Zr d 77%, Zr p 21% |
| Zr | 27.7 ± 0.3 | 28.0 | 13700 | Zr p 100% |

## Ti, a competing phase

In r²SCAN, on a 15×15×8 mesh, the Fermi level is at 8.4876 eV. The settings and the last cycles are below, and then, as a sample of VASP's projections, those of the highest filled band at the first k-point. The atoms are 2 Ti, in that order.

```
ENCUT = 500
ISMEAR = 0
SIGMA = 0.1
METAGGA = R2SCAN
LORBIT = 1
RWIGS = 1.45

       N       E                     dE             d eps       ncg     rms          rms(c)
DAV:   5    -0.302967475697E+02    0.32383E-04   -0.12577E-04  8636   0.198E-01    0.359E-03
DAV:   6    -0.302967489739E+02   -0.14042E-05   -0.44358E-06  5304   0.459E-02
   1 F= -.30296749E+02 E0= -.30293095E+02  d E =-.730752E-02

band    10 # energy    5.58879419 # occ.  2.00000000
ion      s     py     pz     px    dxy    dyz    dz2    dxz  x2-y2  fy3x2   fxyz   fyz2    fz3   fxz2   fzx2    fx3    tot
    1  0.075  0.000  0.000  0.000  0.000  0.000  0.284  0.000  0.000  0.001  0.000  0.000  0.000  0.000  0.000  0.000  0.360
    2  0.075  0.000  0.000  0.000  0.000  0.000  0.284  0.000  0.000  0.001  0.000  0.000  0.000  0.000  0.000  0.000  0.360
tot    0.151  0.000  0.000  0.000  0.000  0.000  0.568  0.000  0.000  0.002  0.000  0.000  0.000  0.000  0.000  0.000  0.720
```

In LAK, on a 15×15×8 mesh, the Fermi level is at 8.7538 eV. The settings and the last cycles are below, and then, as a sample of VASP's projections, those of the highest filled band at the first k-point. The atoms are 2 Ti, in that order.

```
ENCUT = 500
ISMEAR = 0
SIGMA = 0.1
METAGGA = LAK
LORBIT = 1
RWIGS = 1.45

       N       E                     dE             d eps       ncg     rms          rms(c)
DAV:   8    -0.697023266442E+01   -0.22689E-05   -0.23830E-07  3832   0.173E-02    0.164E-03
DAV:   9    -0.697023304659E+01   -0.38217E-06   -0.14368E-07  3716   0.889E-03
   1 F= -.69702330E+01 E0= -.69667892E+01  d E =-.688777E-02

band    10 # energy    5.78197523 # occ.  2.00000000
ion      s     py     pz     px    dxy    dyz    dz2    dxz  x2-y2  fy3x2   fxyz   fyz2    fz3   fxz2   fzx2    fx3    tot
    1  0.074  0.000  0.000  0.000  0.000  0.000  0.283  0.000  0.000  0.001  0.000  0.000  0.000  0.000  0.000  0.000  0.358
    2  0.074  0.000  0.000  0.000  0.000  0.000  0.283  0.000  0.000  0.001  0.000  0.000  0.000  0.000  0.000  0.000  0.358
tot    0.148  0.000  0.000  0.000  0.000  0.000  0.566  0.000  0.000  0.002  0.000  0.000  0.000  0.000  0.000  0.000  0.716
```

The filled states of r²SCAN, per eV and atom, summed from VASP's projections with a Gaussian of standard deviation 0.15 eV, and the two spectra in barns per eV and atom, are below. Rows with next to no filled states are left out.

| Binding energy (eV) | Ti s | Ti p | Ti d | Ti f | At 1.5 keV | At 6 keV |
| --- | --- | --- | --- | --- | --- | --- |
| -0.4 | 0.000 | 0.000 | 0.004 | 0.000 | 5.72 | 0.0515 |
| -0.2 | 0.000 | 0.007 | 0.060 | 0.001 | 20 | 0.184 |
| 0.0 | 0.002 | 0.032 | 0.255 | 0.004 | 45.8 | 0.428 |
| 0.2 | 0.004 | 0.057 | 0.441 | 0.007 | 78.2 | 0.743 |
| 0.4 | 0.006 | 0.076 | 0.585 | 0.009 | 117 | 1.15 |
| 0.6 | 0.011 | 0.136 | 0.908 | 0.014 | 161 | 1.64 |
| 0.8 | 0.016 | 0.172 | 1.043 | 0.014 | 190 | 2.02 |
| 1.0 | 0.019 | 0.170 | 0.984 | 0.012 | 192 | 2.11 |
| 1.2 | 0.018 | 0.138 | 0.836 | 0.008 | 174 | 1.98 |
| 1.4 | 0.017 | 0.109 | 0.725 | 0.006 | 158 | 1.89 |
| 1.6 | 0.026 | 0.098 | 0.751 | 0.005 | 155 | 2.1 |
| 1.8 | 0.048 | 0.095 | 0.822 | 0.006 | 163 | 2.61 |
| 2.0 | 0.071 | 0.087 | 0.700 | 0.005 | 168 | 3.25 |
| 2.2 | 0.095 | 0.081 | 0.558 | 0.004 | 169 | 3.84 |
| 2.4 | 0.109 | 0.073 | 0.444 | 0.003 | 167 | 4.31 |
| 2.6 | 0.122 | 0.064 | 0.367 | 0.002 | 166 | 4.69 |
| 2.8 | 0.142 | 0.068 | 0.318 | 0.001 | 160 | 4.8 |
| 3.0 | 0.121 | 0.060 | 0.193 | 0.001 | 140 | 4.39 |
| 3.2 | 0.089 | 0.044 | 0.093 | 0.000 | 116 | 3.79 |
| 3.4 | 0.094 | 0.044 | 0.060 | 0.000 | 102 | 3.47 |
| 3.6 | 0.096 | 0.044 | 0.045 | 0.000 | 92.1 | 3.21 |
| 3.8 | 0.070 | 0.029 | 0.025 | 0.000 | 80 | 2.86 |
| 4.0 | 0.070 | 0.027 | 0.019 | 0.000 | 72.4 | 2.64 |
| 4.2 | 0.075 | 0.026 | 0.015 | 0.000 | 69.1 | 2.57 |
| 4.4 | 0.068 | 0.022 | 0.010 | 0.000 | 64.4 | 2.43 |
| 4.6 | 0.063 | 0.018 | 0.007 | 0.000 | 57.9 | 2.22 |
| 4.8 | 0.054 | 0.014 | 0.005 | 0.000 | 52.3 | 2.04 |
| 5.0 | 0.056 | 0.012 | 0.003 | 0.000 | 49.1 | 1.94 |
| 5.2 | 0.057 | 0.011 | 0.002 | 0.000 | 45.6 | 1.83 |
| 5.4 | 0.043 | 0.007 | 0.001 | 0.000 | 40.3 | 1.64 |
| 5.6 | 0.044 | 0.006 | 0.001 | 0.000 | 35.9 | 1.48 |
| 5.8 | 0.040 | 0.005 | 0.001 | 0.000 | 31.9 | 1.33 |
| 6.0 | 0.033 | 0.003 | 0.000 | 0.000 | 27.1 | 1.14 |
| 6.2 | 0.029 | 0.002 | 0.000 | 0.000 | 21.8 | 0.929 |
| 6.4 | 0.020 | 0.001 | 0.000 | 0.000 | 15.5 | 0.668 |
| 6.6 | 0.011 | 0.000 | 0.000 | 0.000 | 8.95 | 0.388 |
| 6.8 | 0.002 | 0.000 | 0.000 | 0.000 | 3.76 | 0.163 |
| 33.6 | 0.000 | 0.015 | 0.000 | 0.000 | 227 | 3.24 |
| 33.8 | 0.000 | 0.561 | 0.000 | 0.000 | 774 | 11 |
| 34.0 | 0.000 | 4.528 | 0.001 | 0.000 | 1320 | 18.8 |

The peaks at 1.5 keV are below. A peak's place in LAK is the energy that has the same share of the electrons above it.

| Phase | Binding energy (eV) | In LAK (eV) | Height (b/eV per atom) | Made of |
| --- | --- | --- | --- | --- |
| Ti | 0.9 ± 0.1 | 1.0 | 194 | Ti d 48%, Ti p 46% |
| Ti | 2.1 ± 0.1 | 2.2 | 169 | Ti s 36%, Ti d 36%, Ti p 28% |

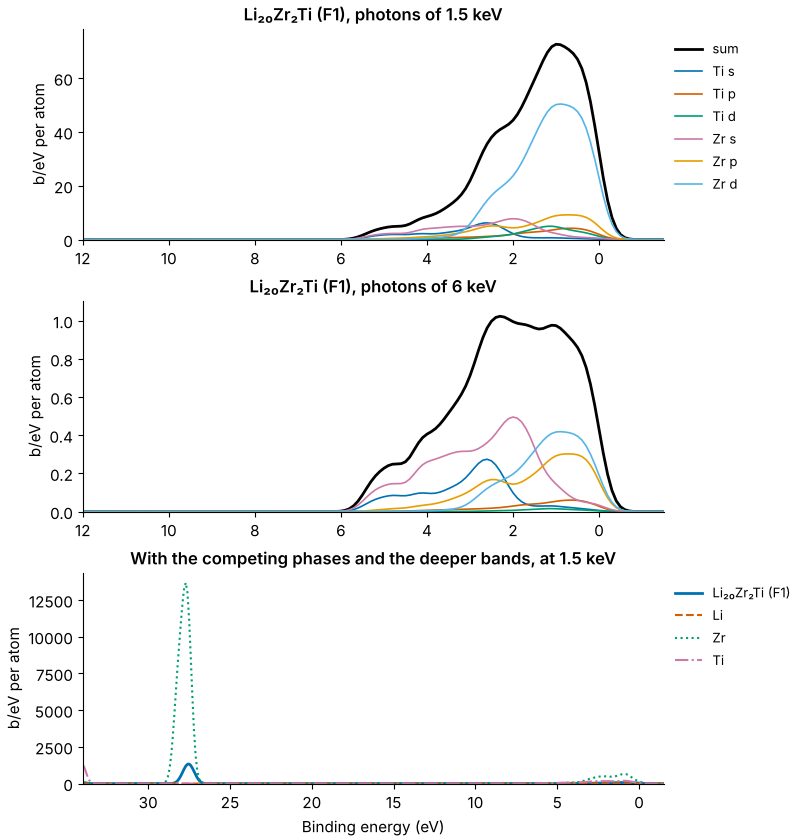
The valence photoemission of Li20Zr2Ti (F1) in r²SCAN without spin–orbit coupling, by orbital at two photon energies, and beside its competing phases. Each crystal's energies are counted from its own valence top, or Fermi level if it has no gap, and lines are drawn 0.6 eV wide. The first two panels are scaled to the upper band, so a deeper peak may run off them.

## Wall times

Each is the whole time from the start to the converged result. Like runs can differ several times over from one machine to another.

```
VASP, r²SCAN, valence states, Li20Zr2Ti (F1-1), 23 atoms, 500 eV, 12×12×1 k-points: 77.3 min on 16 virtual CPU cores (AMD EPYC)
VASP, LAK, valence states, Li20Zr2Ti (F1-1), 23 atoms, 500 eV, 12×12×1 k-points: 81.8 min on 16 virtual CPU cores (AMD EPYC)
VASP, r²SCAN, valence states, Li, 3 atoms, 500 eV, 14×14×5 k-points: 0.52 min on 16 virtual CPU cores (AMD EPYC)
VASP, LAK, valence states, Li, 3 atoms, 500 eV, 14×14×5 k-points: 0.50 min on 16 virtual CPU cores (AMD EPYC)
VASP, r²SCAN, valence states, Zr, 2 atoms, 500 eV, 13×13×7 k-points: 0.22 min on 16 virtual CPU cores (AMD EPYC)
VASP, LAK, valence states, Zr, 2 atoms, 500 eV, 13×13×7 k-points: 0.37 min on 16 virtual CPU cores (Intel(R) Xeon(R) Processor)
VASP, r²SCAN, valence states, Ti, 2 atoms, 500 eV, 15×15×8 k-points: 0.37 min on 16 virtual CPU cores (AMD EPYC)
VASP, LAK, valence states, Ti, 2 atoms, 500 eV, 15×15×8 k-points: 0.33 min on 16 virtual CPU cores (AMD EPYC)
```
